# Bound pairs of defects: Cs8Sr2Mn2HgPb3Br24, polymorph F2

The nominal charges in Cs8Sr2Mn2HgPb3Br24 are Cs +1, Sr +2, Mn +2, Hg +2, Pb +2 and Br -1.

Defects of opposite charge attract, and two antisites that undo each other can sit side by side. So the cheapest neutral exchanges or pairs of vacancies were put in one cell and relaxed, the first on its chosen site and the second on the nearest site of its kind. A vacancy near its own interstitial wasn't tried. Such a pair may heal, but where it doesn't it can be much cheaper than the two apart. Such a cell is neutral, but its dipole still meets its images. That is taken away as for two point charges, of the size that the two have when apart, in the static permittivity, and half of it joins the error bar, taken at their nominal charges if those are larger.

The supercell of 80 atoms, the settings of VASP's r²SCAN+rVV10+U, the formation energy and the crystal's chemical potentials are those of the native point defects. There the perfect cell's energy was −1702.6288 eV, and the band edges gave E_v = 0.128 eV and a gap of 1.82 eV.

## The Pb-on-Sr antisite with the Sr-on-Pb antisite

The two sites are 5.65 Å apart in the perfect crystal. VASP printed this energy after each step of the relaxation, in eV, and then these last iterations.

```
   1 F= -.17025580E+04 E0= -.17025580E+04  d E =-.248081E-30  mag=    -0.0000
   1 F= -.17025861E+04 E0= -.17025861E+04  d E =-.170259E+04  mag=    -0.0000
   2 F= -.17025903E+04 E0= -.17025903E+04  d E =-.170259E+04  mag=    -0.0000
   3 F= -.17025905E+04 E0= -.17025905E+04  d E =-.170259E+04  mag=    -0.0000
   1 F= -.17025911E+04 E0= -.17025911E+04  d E =-.481144E-18  mag=    -0.0000

       N       E                     dE             d eps       ncg     rms          rms(c)
...
DAV:   4    -0.170259078646E+04    0.18962E-01   -0.11293E-01  1568   0.710E-01    0.324E-01
DAV:   5    -0.170259259754E+04   -0.18111E-02   -0.26396E-02  1744   0.314E-01    0.349E-01
DAV:   6    -0.170259225766E+04    0.33988E-03   -0.27029E-03  1592   0.137E-01    0.189E-01
DAV:   7    -0.170259140541E+04    0.85226E-03   -0.18484E-03  1416   0.117E-01    0.104E-01
DAV:   8    -0.170259107970E+04    0.32570E-03   -0.10432E-03  1336   0.842E-02    0.507E-02
DAV:   9    -0.170259106542E+04    0.14281E-04   -0.64484E-04  1136   0.448E-02
   1 F= -.17025911E+04 E0= -.17025911E+04  d E =-.481144E-18  mag=    -0.0000

  free  energy   TOTEN  =     -1702.59106542 eV
  energy  without entropy=    -1702.59106542  energy(sigma->0) =    -1702.59106542
```

With the other k-point the same atoms gave this.

```
   1 F= -.17026072E+04 E0= -.17026072E+04  d E =-.406321E-22  mag=     0.0000
```

Among the native defects, the two relaxed states gave these values.

| State | E_defect − E_perfect (eV) | Far atoms' constant (V) | E_corr (eV) | E_f against the pure elements, at E_F = 0 (eV) |
|---|---|---|---|---|
| Pb-on-Sr antisite at 0 | −37.068 | 0.000 | 0.000 | 4.00 |
| Sr-on-Pb antisite at 0 | 37.104 | 0.000 | 0.000 | −3.96 |

The pair's cell lies −1702.5911 − (−1702.6288) = 0.038 eV from the perfect one, and its largest force ended at 0.022 eV/Å. The relaxation and the second sampling of k took 32 min of wall time on 16 CPU cores. Far apart the two are cheapest at charges 0 and 0, where they cost (−37.068) + (0.000) + (37.104) + (0.000) = 0.037 eV, counting each one's difference and its correction. Their binding energy is 0.037 − (0.038) = 0.00 ± 0.01 eV, where a positive value means that they attract. The error bar covers the k-points, the corrections and the three relaxations, and leaves out strain between images and the functional. An exchange adds and removes nothing, so the pair costs 0.04 eV under any conditions.

## The Hg-on-Mn antisite with the Mn-on-Hg antisite

The two sites are 5.61 Å apart in the perfect crystal. VASP printed this energy after each step of the relaxation, in eV, and then these last iterations.

```
   1 F= -.17019746E+04 E0= -.17019746E+04  d E =-.888687E-49  mag=    -0.0000
   1 F= -.17024382E+04 E0= -.17024382E+04  d E =-.170244E+04  mag=    -0.0021
   2 F= -.17024854E+04 E0= -.17024854E+04  d E =-.170249E+04  mag=     0.0004
   3 F= -.17025014E+04 E0= -.17025014E+04  d E =-.170250E+04  mag=     0.0006
   4 F= -.17025075E+04 E0= -.17025075E+04  d E =-.170251E+04  mag=     0.0005
   5 F= -.17025103E+04 E0= -.17025103E+04  d E =-.170251E+04  mag=     0.0007
   6 F= -.17025099E+04 E0= -.17025099E+04  d E =-.170251E+04  mag=    -0.0002
   7 F= -.17025106E+04 E0= -.17025106E+04  d E =-.170251E+04  mag=    -0.0002
   8 F= -.17025114E+04 E0= -.17025114E+04  d E =-.170251E+04  mag=    -0.0001
   9 F= -.17025114E+04 E0= -.17025114E+04  d E =-.170251E+04  mag=    -0.0001
  10 F= -.17025120E+04 E0= -.17025120E+04  d E =-.170251E+04  mag=    -0.0003
   1 F= -.17025122E+04 E0= -.17025122E+04  d E =-.121302E-13  mag=    -0.0000

       N       E                     dE             d eps       ncg     rms          rms(c)
...
DAV:   4    -0.170251232282E+04    0.22172E-01   -0.99707E-02  1584   0.693E-01    0.361E-01
DAV:   5    -0.170251380981E+04   -0.14870E-02   -0.30636E-02  1800   0.323E-01    0.357E-01
DAV:   6    -0.170251351474E+04    0.29506E-03   -0.21735E-03  1520   0.111E-01    0.226E-01
DAV:   7    -0.170251293513E+04    0.57962E-03   -0.59148E-04  1072   0.666E-02    0.170E-01
DAV:   8    -0.170251217727E+04    0.75786E-03   -0.12317E-03  1392   0.106E-01    0.503E-02
DAV:   9    -0.170251222411E+04   -0.46839E-04   -0.10271E-03  1336   0.519E-02
   1 F= -.17025122E+04 E0= -.17025122E+04  d E =-.121302E-13  mag=    -0.0000

  free  energy   TOTEN  =     -1702.51222411 eV
  energy  without entropy=    -1702.51222411  energy(sigma->0) =    -1702.51222411
```

With the other k-point the same atoms gave this.

```
   1 F= -.17025316E+04 E0= -.17025316E+04  d E =-.152947E-14  mag=     0.0000
```

Among the native defects, the two relaxed states gave these values.

| State | E_defect − E_perfect (eV) | Far atoms' constant (V) | E_corr (eV) | E_f against the pure elements, at E_F = 0 (eV) |
|---|---|---|---|---|
| Hg-on-Mn antisite at 0 | −32.786 | 0.000 | 0.000 | 3.15 |
| Mn-on-Hg antisite at 0 | 32.934 | 0.000 | 0.000 | −3.00 |

The pair's cell lies −1702.5122 − (−1702.6288) = 0.117 eV from the perfect one, and its largest force ended at 0.026 eV/Å. The relaxation and the second sampling of k took 69 min of wall time on 16 CPU cores. Far apart the two are cheapest at charges 0 and 0, where they cost (−32.786) + (0.000) + (32.934) + (0.000) = 0.148 eV, counting each one's difference and its correction. Their binding energy is 0.148 − (0.117) = 0.03 ± 0.01 eV, where a positive value means that they attract. The error bar covers the k-points, the corrections and the three relaxations, and leaves out strain between images and the functional. An exchange adds and removes nothing, so the pair costs 0.12 eV under any conditions.

## The Hg-on-Pb antisite with the Pb-on-Hg antisite

The two sites are 8.00 Å apart in the perfect crystal. VASP printed this energy after each step of the relaxation, in eV, and then these last iterations.

```
   1 F= -.17016509E+04 E0= -.17016509E+04  d E =-.138229E-36  mag=    -0.0000
   1 F= -.17023947E+04 E0= -.17023947E+04  d E =-.170239E+04  mag=    -0.0000
   2 F= -.17024382E+04 E0= -.17024382E+04  d E =-.170244E+04  mag=     0.0001
   3 F= -.17024494E+04 E0= -.17024494E+04  d E =-.170245E+04  mag=     0.0000
   4 F= -.17024528E+04 E0= -.17024528E+04  d E =-.170245E+04  mag=    -0.0002
   5 F= -.17024532E+04 E0= -.17024532E+04  d E =-.170245E+04  mag=     0.0000
   1 F= -.17024538E+04 E0= -.17024538E+04  d E =-.229020E-15  mag=    -0.0000
   1 F= -.17024366E+04 E0= -.17024366E+04  d E =-.838193E-16  mag=    -0.0000
   1 F= -.17024524E+04 E0= -.17024524E+04  d E =-.553537E-15  mag=     0.0000
   1 F= -.17023329E+04 E0= -.17023329E+04  d E =-.898203E-15  mag=    -0.0004
   1 F= -.17024548E+04 E0= -.17024548E+04  d E =-.834452E-16  mag=    -0.0000

       N       E                     dE             d eps       ncg     rms          rms(c)
...
DAV:  13    -0.170245608859E+04    0.69319E-03   -0.60823E-02  1696   0.410E-01    0.420E-01
DAV:  14    -0.170245593852E+04    0.15007E-03   -0.12496E-02  1464   0.178E-01    0.315E-01
DAV:  15    -0.170245537136E+04    0.56716E-03   -0.17853E-03  1544   0.807E-02    0.263E-01
DAV:  16    -0.170245476146E+04    0.60990E-03   -0.19238E-03  1480   0.104E-01    0.144E-01
DAV:  17    -0.170245476387E+04   -0.24055E-05   -0.25120E-03  1560   0.772E-02    0.527E-02
DAV:  18    -0.170245478954E+04   -0.25670E-04   -0.23619E-04   856   0.311E-02
   1 F= -.17024548E+04 E0= -.17024548E+04  d E =-.834452E-16  mag=    -0.0000

  free  energy   TOTEN  =     -1702.45478954 eV
  energy  without entropy=    -1702.45478954  energy(sigma->0) =    -1702.45478954
```

With the other k-point the same atoms gave this.

```
   1 F= -.17024261E+04 E0= -.17024261E+04  d E =-.658600E-17  mag=     0.0000
```

Among the native defects, the two relaxed states gave these values.

| State | E_defect − E_perfect (eV) | Far atoms' constant (V) | E_corr (eV) | E_f against the pure elements, at E_F = 0 (eV) |
|---|---|---|---|---|
| Hg-on-Pb antisite at 0 | 8.450 | 0.000 | 0.000 | 1.60 |
| Pb-on-Hg antisite at 0 | −8.269 | 0.000 | 0.000 | −1.42 |

The pair's cell lies −1702.4548 − (−1702.6288) = 0.174 eV from the perfect one, and its largest force ended at 0.023 eV/Å. The relaxation and the second sampling of k took 75 min of wall time on 16 CPU cores. Far apart the two are cheapest at charges 0 and 0, where they cost (8.450) + (0.000) + (−8.269) + (0.000) = 0.181 eV, counting each one's difference and its correction. Their binding energy is 0.181 − (0.174) = 0.01 ± 0.01 eV, where a positive value means that they attract. The error bar covers the k-points, the corrections and the three relaxations, and leaves out strain between images and the functional. An exchange adds and removes nothing, so the pair costs 0.17 eV under any conditions.

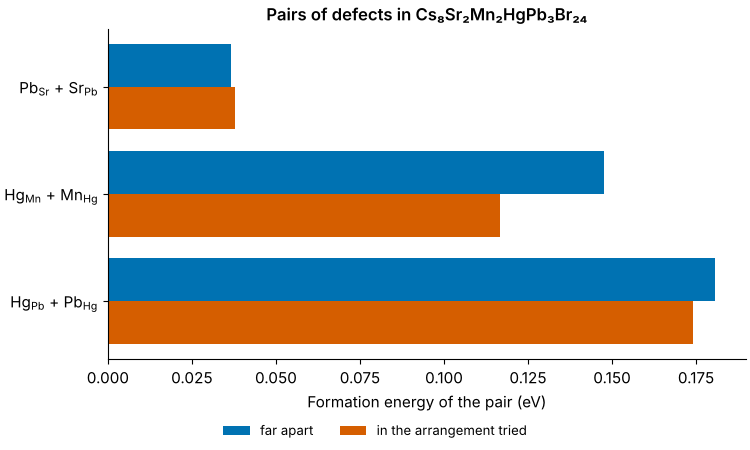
Each neutral pair's formation energy with its two defects far apart, and with the second on the nearest site of its kind to the first one's chosen site, which needn't be the closest pair in the crystal. The difference is their binding energy. A subscript is the site.

One arrangement of each pair was tried: the first defect on its chosen site, and the second on the nearest to that, which needn't be its own best. Another may bind more strongly.
